# The search for the structures of CaAlSClO

The nominal charges in CaAlSClO are Ca +2, Al +3, S -2, Cl -1 and O -2. A search relaxed 38284 starts, in cells of up to 60 atoms, and found 4027 distinct states, numbered from the lowest. These energies come from a learned interatomic potential, not from DFT, and are for static structures at zero pressure. They are in meV per atom above the lowest state. A structure is given by its space group, its conventional cell in Å and degrees, and one atom of each site, with its Wyckoff position and fractional coordinates. Wave vectors and meshes refer to the primitive cell that was calculated, which isn't always the one printed. An atom's neighbours are those within 1.2 times the distance of its nearest, with each distance scaled by the two atoms' covalent radii, and any within the sum of those radii.

## The course of the search

Of the states, 16 lie within 5 meV/atom of the lowest, 114 within 10, 687 within 25, 1687 within 50 and 2534 within 100. After the first search, 3 more lineages each began from starts of their own, and then all were merged. Before the merger the first search ended at 0.0 meV/atom, and the others at +4.1, 0.0 and +12.9. No start reached the lowest state directly: it came from changing or reordering another. Within 50 meV/atom of it, starts reached 1687 states, 1316 of them only once and 119 twice. By the Chao1 estimate about 7211 more in that range were missed.

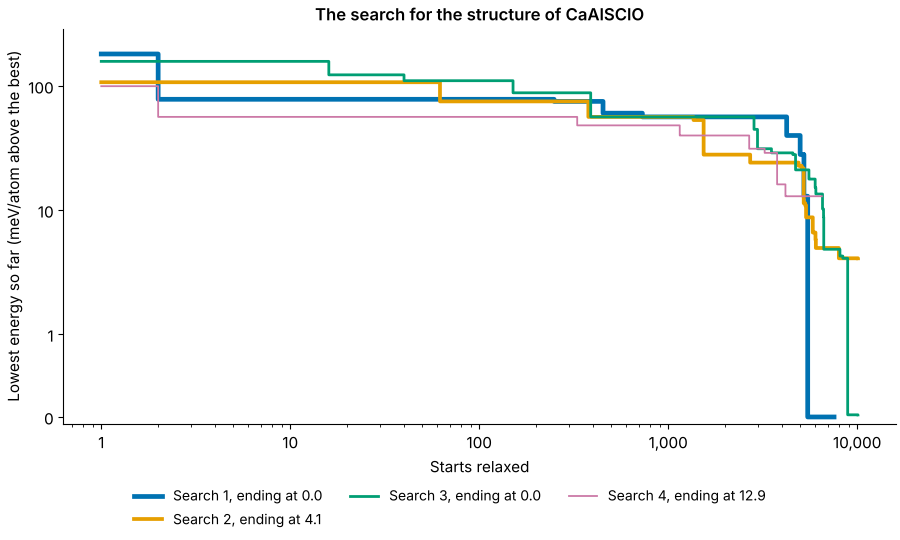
The lowest energy against the number of starts in 4 independent searches, which ended at 0.0, 4.1, 0.0 and 12.9 meV/atom above the lowest state. They were then merged, and 3,960 more starts, not shown, found nothing lower. The energy axis is linear up to 1 meV/atom and logarithmic above.

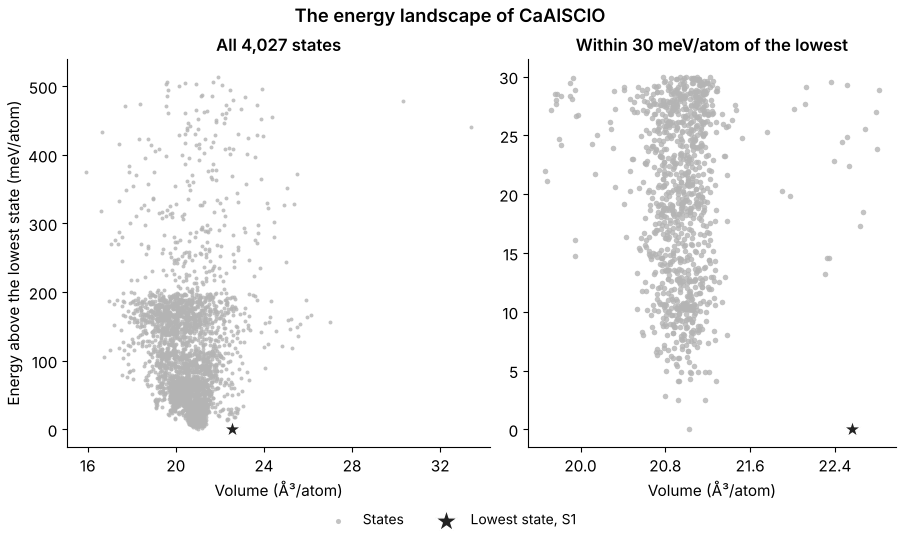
The energy and volume of the 4,027 states that the search relaxed fully, of which 1,012 lie within 30 meV/atom of the lowest. The lowest, S1, has space group C2 and 22.56 Å³/atom. Only the lower starts were followed to the end, so high states are under-counted.

## The low-lying structures

S1, with 20 atoms in the cell that was calculated:
C2; a 14.088, b 5.477, c 11.756, α 90.0, β 95.8, γ 90.0
Ca 4c 0.711 0.057 0.240
Ca 4c 0.583 0.050 0.653
Al 4c 0.713 0.470 0.047
Al 2a 0.000 0.770 0.000
Al 2a 0.000 0.240 0.000
S 4c 0.734 0.562 0.233
S 4c 0.989 0.507 0.856
Cl 4c 0.900 0.050 0.329
Cl 4c 0.891 0.559 0.571
O 4c 0.730 0.153 0.045
O 4c 0.587 0.506 0.006
Ca has 6 S/Cl/O at 2.38–2.94 Å; Al has 4 S/O at 1.74–2.23 Å.
Volume 22.56 Å³/atom. Energy 0.0 meV/atom.
By those neighbours, the Ca polyhedra share corners and edges with one another and form sheets; the Al polyhedra share corners and edges with one another and form sheets. All the bonds between cations and anions together form a three-dimensional network.

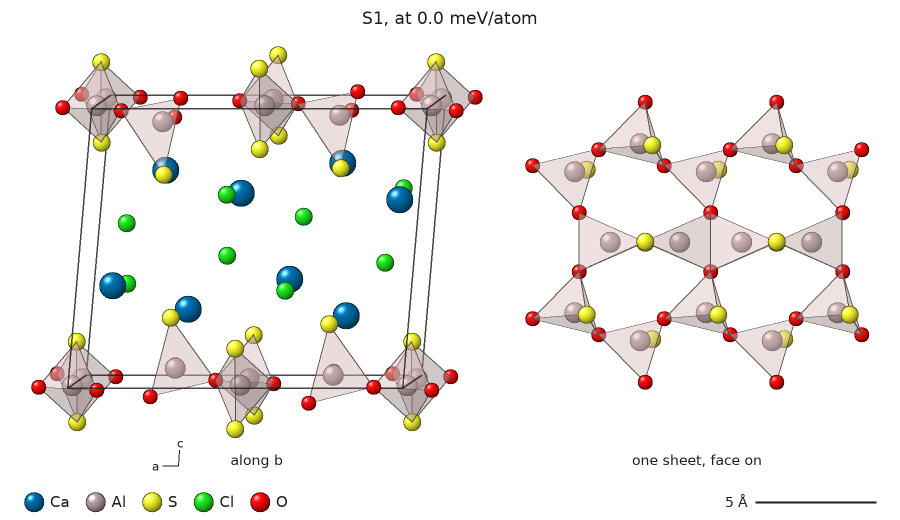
S1, at 0.0 meV/atom, seen along b (left) and as one sheet, face on (right), with its conventional cell outlined. Polyhedra are drawn round Al, and the bonds of Ca are left out.

S2, with 60 atoms in the cell that was calculated:
P1; a 7.382, b 11.363, c 15.717, α 96.8, β 97.9, γ 102.3
Ca 0.226 0.717 0.310
Ca 0.139 0.224 0.735
Ca 0.859 0.704 0.499
Ca 0.018 0.360 0.488
Ca 0.945 0.199 0.236
Ca 0.244 0.586 0.738
Ca 0.395 0.113 0.283
Ca 0.651 0.349 0.679
Ca 0.627 0.483 0.249
Ca 0.932 0.870 0.751
Ca 0.740 0.843 0.250
Ca 0.486 0.954 0.706
Al 0.004 0.908 0.055
Al 0.924 0.112 0.938
Al 0.950 0.632 0.052
Al 0.971 0.388 0.937
Al 0.671 0.242 0.030
Al 0.582 0.448 0.938
Al 0.624 0.970 0.041
Al 0.632 0.722 0.940
Al 0.335 0.572 0.047
Al 0.245 0.774 0.953
Al 0.292 0.298 0.047
Al 0.297 0.046 0.946
S 0.824 0.086 0.799
S 0.058 0.983 0.191
S 0.977 0.405 0.801
S 0.903 0.660 0.186
S 0.452 0.421 0.804
S 0.809 0.354 0.149
S 0.577 0.765 0.808
S 0.604 0.022 0.174
S 0.049 0.709 0.836
S 0.421 0.651 0.182
S 0.273 0.047 0.810
S 0.295 0.304 0.186
Cl 0.698 0.851 0.598
Cl 0.004 0.856 0.395
Cl 0.176 0.212 0.389
Cl 0.018 0.552 0.395
Cl 0.869 0.207 0.592
Cl 0.861 0.514 0.595
Cl 0.342 0.455 0.597
Cl 0.502 0.924 0.362
Cl 0.378 0.141 0.625
Cl 0.533 0.610 0.391
Cl 0.168 0.785 0.630
Cl 0.712 0.281 0.357
O 0.732 0.346 0.955
O 0.754 0.859 0.015
O 0.088 0.775 0.032
O 0.067 0.265 0.975
O 0.408 0.682 0.978
O 0.419 0.191 0.006
O 0.738 0.102 0.000
O 0.731 0.600 0.975
O 0.071 0.018 0.982
O 0.082 0.525 0.013
O 0.412 0.437 0.013
O 0.393 0.926 0.979
Ca has 6 S/Cl at 2.61–3.13 Å; Al has 4 S/O at 1.77–2.19 Å.
Volume 21.02 Å³/atom. Energy 0.0 meV/atom.
By those neighbours, the Ca polyhedra share corners, edges and faces with one another and form sheets; the Al polyhedra share corners with one another and form sheets. All the bonds between cations and anions together form a three-dimensional network.

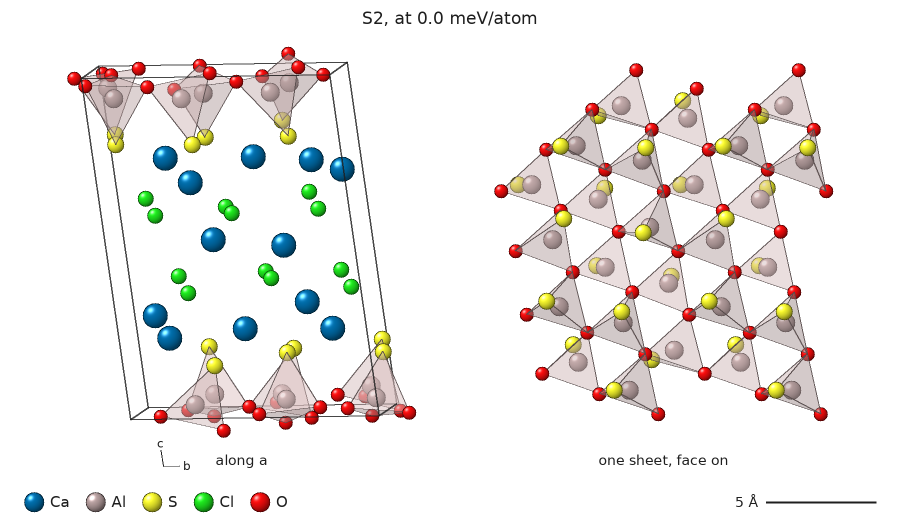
S2, at 0.0 meV/atom, seen along a (left) and as one sheet, face on (right), with its conventional cell outlined. Polyhedra are drawn round Al, and the bonds of Ca are left out.

S3, with 60 atoms in the cell that was calculated:
P1; a 7.365, b 11.388, c 16.188, α 71.1, β 85.3, γ 77.7
Ca 0.765 0.822 0.741
Ca 0.994 0.766 0.256
Ca 0.960 0.458 0.507
Ca 0.802 0.121 0.491
Ca 0.233 0.982 0.683
Ca 0.794 0.126 0.235
Ca 0.654 0.181 0.740
Ca 0.359 0.007 0.290
Ca 0.402 0.579 0.705
Ca 0.110 0.405 0.259
Ca 0.968 0.464 0.764
Ca 0.527 0.597 0.316
Al 0.996 0.850 0.944
Al 0.044 0.033 0.045
Al 0.051 0.576 0.944
Al 0.991 0.305 0.047
Al 0.332 0.186 0.941
Al 0.371 0.353 0.055
Al 0.384 0.907 0.946
Al 0.329 0.635 0.049
Al 0.665 0.508 0.952
Al 0.716 0.690 0.056
Al 0.708 0.236 0.953
Al 0.663 0.964 0.054
S 0.803 0.630 0.190
S 0.951 0.959 0.808
S 0.658 0.943 0.192
S 0.108 0.648 0.805
S 0.125 0.984 0.179
S 0.348 0.316 0.810
S 0.888 0.348 0.162
S 0.472 0.966 0.811
S 0.417 0.266 0.195
S 0.636 0.603 0.815
S 0.287 0.621 0.185
S 0.873 0.244 0.838
Cl 0.270 0.766 0.371
Cl 0.776 0.377 0.398
Cl 0.622 0.033 0.392
Cl 0.988 0.203 0.601
Cl 0.778 0.679 0.401
Cl 0.986 0.900 0.597
Cl 0.257 0.436 0.400
Cl 0.690 0.452 0.634
Cl 0.067 0.127 0.363
Cl 0.510 0.143 0.600
Cl 0.139 0.548 0.606
Cl 0.491 0.817 0.625
O 0.230 0.274 0.014
O 0.237 0.792 0.977
O 0.913 0.702 0.981
O 0.895 0.184 0.030
O 0.573 0.607 0.019
O 0.564 0.120 0.985
O 0.243 0.042 0.973
O 0.247 0.519 0.017
O 0.904 0.940 0.017
O 0.912 0.458 0.966
O 0.577 0.365 0.988
O 0.576 0.851 0.021
Ca has 6 or 7 S/Cl at 2.61–3.19 Å (uncounted ones from 3.18, among them O); Al has 4 S/O at 1.78–2.18 Å.
Volume 20.92 Å³/atom. Energy +2.5 meV/atom.
By those neighbours, the Ca polyhedra share corners, edges and faces with one another and form sheets; the Al polyhedra share corners with one another and form sheets. All the bonds between cations and anions together form a three-dimensional network.

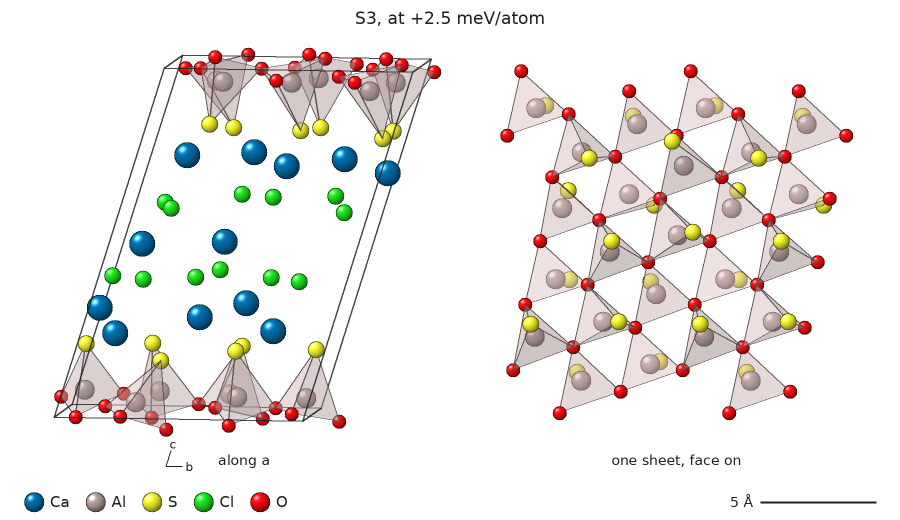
S3, at +2.5 meV/atom, seen along a (left) and as one sheet, face on (right), with its conventional cell outlined. Polyhedra are drawn round Al, and the bonds of Ca are left out.

S4, with 60 atoms in the cell that was calculated:
P1; a 7.359, b 11.556, c 15.748, α 92.8, β 101.2, γ 103.7
Ca 0.890 0.667 0.312
Ca 0.719 0.261 0.736
Ca 0.411 0.759 0.497
Ca 0.735 0.329 0.483
Ca 0.620 0.182 0.241
Ca 0.861 0.598 0.731
Ca 0.104 0.156 0.251
Ca 0.260 0.421 0.668
Ca 0.291 0.498 0.248
Ca 0.530 0.913 0.738
Ca 0.434 0.835 0.246
Ca 0.047 0.940 0.729
Al 0.647 0.922 0.047
Al 0.545 0.132 0.934
Al 0.594 0.645 0.043
Al 0.598 0.409 0.937
Al 0.304 0.254 0.034
Al 0.212 0.468 0.936
Al 0.265 0.983 0.040
Al 0.265 0.741 0.939
Al 0.980 0.587 0.044
Al 0.884 0.800 0.944
Al 0.926 0.314 0.041
Al 0.925 0.071 0.941
S 0.892 0.096 0.806
S 0.747 0.986 0.183
S 0.063 0.437 0.802
S 0.571 0.652 0.178
S 0.581 0.445 0.803
S 0.391 0.317 0.170
S 0.758 0.779 0.808
S 0.264 0.001 0.175
S 0.231 0.768 0.802
S 0.088 0.660 0.177
S 0.409 0.109 0.797
S 0.919 0.329 0.178
Cl 0.223 0.872 0.601
Cl 0.668 0.791 0.389
Cl 0.940 0.232 0.612
Cl 0.637 0.482 0.365
Cl 0.476 0.294 0.591
Cl 0.430 0.173 0.374
Cl 0.976 0.531 0.586
Cl 0.208 0.857 0.369
Cl 0.512 0.605 0.613
Cl 0.171 0.557 0.394
Cl 0.718 0.916 0.605
Cl 0.923 0.218 0.379
O 0.369 0.372 0.967
O 0.390 0.876 0.010
O 0.713 0.788 0.013
O 0.694 0.283 0.969
O 0.040 0.704 0.974
O 0.048 0.209 0.005
O 0.375 0.122 0.002
O 0.363 0.617 0.971
O 0.699 0.037 0.974
O 0.723 0.543 0.010
O 0.047 0.455 0.008
O 0.028 0.951 0.975
Ca has 6 S/Cl at 2.67–3.00 Å; Al has 4 S/O at 1.78–2.17 Å.
Volume 21.17 Å³/atom. Energy +2.5 meV/atom.
By those neighbours, the Ca polyhedra share corners, edges and faces with one another and form sheets; the Al polyhedra share corners with one another and form sheets. All the bonds between cations and anions together form a three-dimensional network.

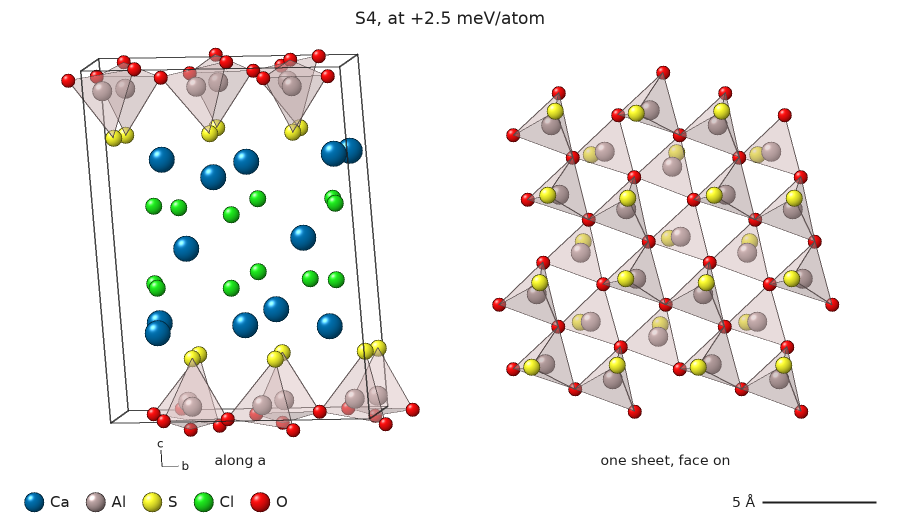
S4, at +2.5 meV/atom, seen along a (left) and as one sheet, face on (right), with its conventional cell outlined. Polyhedra are drawn round Al, and the bonds of Ca are left out.

S5, with 60 atoms in the cell that was calculated:
P1; a 7.400, b 11.365, c 16.156, α 70.2, β 86.1, γ 77.5
Ca 0.736 0.840 0.724
Ca 0.991 0.764 0.256
Ca 0.941 0.444 0.513
Ca 0.823 0.111 0.486
Ca 0.210 0.932 0.693
Ca 0.793 0.131 0.233
Ca 0.608 0.180 0.726
Ca 0.367 0.002 0.287
Ca 0.430 0.537 0.713
Ca 0.102 0.404 0.256
Ca 0.967 0.480 0.779
Ca 0.521 0.588 0.320
Al 0.994 0.847 0.940
Al 0.050 0.029 0.040
Al 0.058 0.579 0.940
Al 0.004 0.302 0.035
Al 0.336 0.180 0.939
Al 0.382 0.350 0.053
Al 0.385 0.902 0.943
Al 0.334 0.631 0.048
Al 0.671 0.509 0.951
Al 0.722 0.685 0.056
Al 0.707 0.243 0.940
Al 0.670 0.962 0.048
S 0.798 0.627 0.193
S 0.920 0.970 0.807
S 0.660 0.949 0.184
S 0.126 0.663 0.802
S 0.114 0.993 0.175
S 0.296 0.303 0.804
S 0.890 0.352 0.146
S 0.446 0.965 0.805
S 0.419 0.267 0.195
S 0.623 0.622 0.815
S 0.283 0.621 0.183
S 0.764 0.309 0.803
Cl 0.270 0.766 0.368
Cl 0.777 0.367 0.390
Cl 0.638 0.021 0.389
Cl 0.012 0.183 0.597
Cl 0.773 0.673 0.399
Cl 0.981 0.879 0.589
Cl 0.598 0.426 0.592
Cl 0.093 0.545 0.614
Cl 0.075 0.127 0.354
Cl 0.542 0.092 0.598
Cl 0.235 0.439 0.400
Cl 0.476 0.789 0.619
O 0.245 0.270 0.011
O 0.237 0.789 0.974
O 0.916 0.697 0.981
O 0.917 0.189 0.003
O 0.577 0.603 0.020
O 0.574 0.121 0.975
O 0.252 0.034 0.973
O 0.253 0.515 0.014
O 0.910 0.936 0.014
O 0.925 0.458 0.952
O 0.585 0.364 0.985
O 0.584 0.848 0.016
Ca has 5 to 7 S/Cl at 2.62–3.20 Å (uncounted ones from 2.72, among them O); Al has 4 S/O at 1.78–2.18 Å.
Volume 20.80 Å³/atom. Energy +2.8 meV/atom.
By those neighbours, the Ca polyhedra share corners, edges and faces with one another and form sheets; the Al polyhedra share corners with one another and form sheets. All the bonds between cations and anions together form a three-dimensional network.

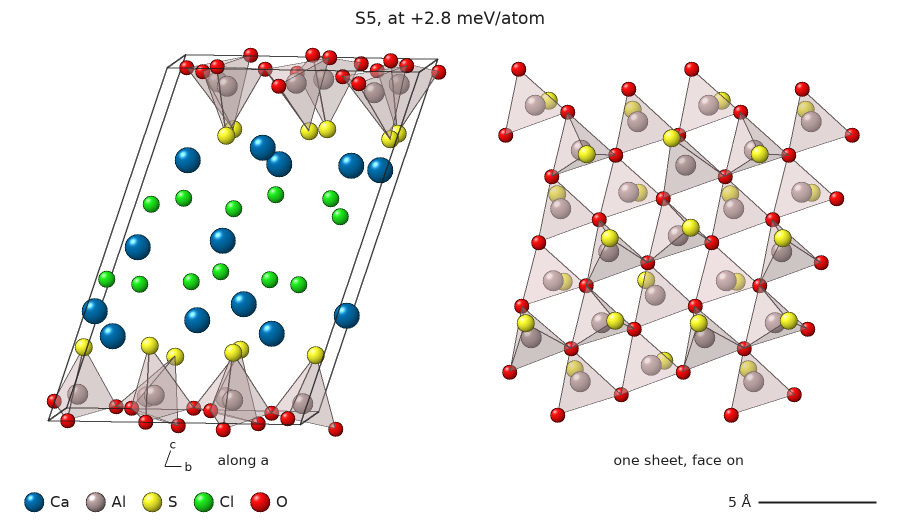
S5, at +2.8 meV/atom, seen along a (left) and as one sheet, face on (right), with its conventional cell outlined. Polyhedra are drawn round Al, and the bonds of Ca are left out.

S6, with 60 atoms in the cell that was calculated:
P1; a 7.368, b 11.330, c 15.638, α 80.0, β 84.6, γ 77.9
Ca 0.899 0.718 0.687
Ca 0.232 0.240 0.255
Ca 0.363 0.712 0.502
Ca 0.218 0.363 0.509
Ca 0.160 0.203 0.766
Ca 0.080 0.593 0.256
Ca 0.739 0.115 0.711
Ca 0.683 0.360 0.323
Ca 0.479 0.487 0.750
Ca 0.409 0.881 0.250
Ca 0.358 0.850 0.753
Ca 0.839 0.972 0.308
Al 0.018 0.901 0.950
Al 0.048 0.101 0.061
Al 0.072 0.625 0.944
Al 0.002 0.378 0.056
Al 0.347 0.232 0.968
Al 0.390 0.438 0.062
Al 0.402 0.965 0.955
Al 0.343 0.713 0.043
Al 0.688 0.565 0.954
Al 0.727 0.767 0.060
Al 0.732 0.289 0.951
Al 0.670 0.041 0.061
S 0.099 0.066 0.196
S 0.013 0.986 0.815
S 0.932 0.417 0.188
S 0.162 0.665 0.808
S 0.415 0.435 0.200
S 0.254 0.357 0.856
S 0.233 0.768 0.162
S 0.476 0.030 0.822
S 0.759 0.758 0.198
S 0.644 0.654 0.821
S 0.579 0.087 0.191
S 0.787 0.310 0.811
Cl 0.560 0.870 0.404
Cl 0.165 0.862 0.607
Cl 0.017 0.211 0.610
Cl 0.156 0.554 0.605
Cl 0.422 0.215 0.401
Cl 0.429 0.520 0.410
Cl 0.940 0.464 0.402
Cl 0.652 0.927 0.636
Cl 0.926 0.155 0.384
Cl 0.642 0.613 0.607
Cl 0.114 0.789 0.374
Cl 0.455 0.288 0.643
O 0.253 0.331 0.048
O 0.265 0.850 0.967
O 0.933 0.761 0.985
O 0.924 0.254 0.022
O 0.591 0.673 0.025
O 0.587 0.181 0.990
O 0.260 0.094 0.996
O 0.265 0.586 0.013
O 0.913 0.006 0.025
O 0.926 0.516 0.981
O 0.600 0.426 0.991
O 0.591 0.920 0.024
Ca has 5 or 6 S/Cl at 2.62–3.07 Å; Al has 4 S/O at 1.78–2.19 Å.
Volume 20.92 Å³/atom. Energy +4.1 meV/atom.
By those neighbours, the Ca polyhedra share corners, edges and faces with one another and form sheets; the Al polyhedra share corners with one another and form sheets. All the bonds between cations and anions together form a three-dimensional network.

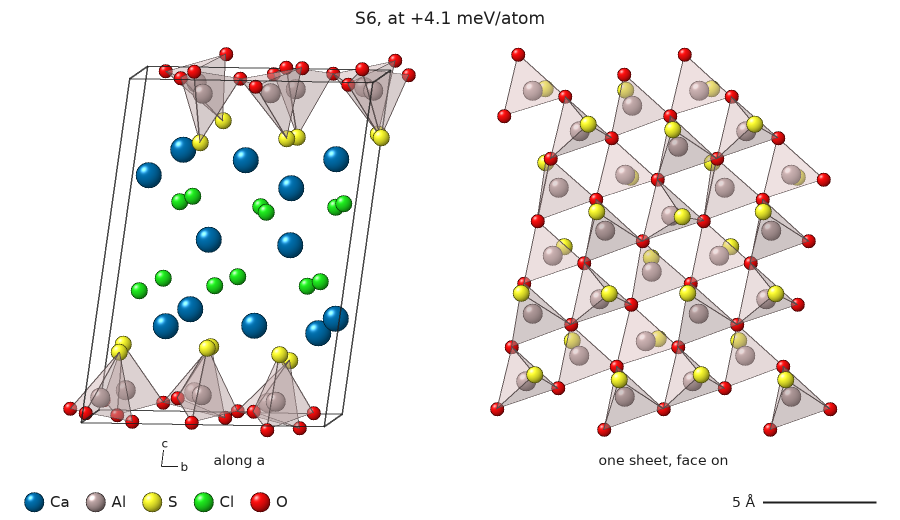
S6, at +4.1 meV/atom, seen along a (left) and as one sheet, face on (right), with its conventional cell outlined. Polyhedra are drawn round Al, and the bonds of Ca are left out.

S7, with 60 atoms in the cell that was calculated:
P1; a 7.462, b 11.365, c 15.843, α 91.3, β 102.2, γ 102.9
Ca 0.762 0.674 0.296
Ca 0.275 0.590 0.732
Ca 0.342 0.716 0.492
Ca 0.957 0.394 0.489
Ca 0.582 0.223 0.268
Ca 0.350 0.953 0.737
Ca 0.017 0.140 0.244
Ca 0.778 0.846 0.696
Ca 0.180 0.498 0.228
Ca 0.014 0.215 0.707
Ca 0.311 0.867 0.252
Ca 0.597 0.317 0.733
Al 0.194 0.258 0.036
Al 0.103 0.476 0.935
Al 0.137 0.983 0.028
Al 0.141 0.751 0.931
Al 0.867 0.600 0.042
Al 0.757 0.811 0.938
Al 0.827 0.322 0.041
Al 0.807 0.084 0.927
Al 0.530 0.934 0.043
Al 0.444 0.151 0.944
Al 0.479 0.660 0.043
Al 0.493 0.425 0.949
S 0.560 0.795 0.814
S 0.593 0.009 0.177
S 0.085 0.774 0.793
S 0.444 0.672 0.174
S 0.990 0.433 0.797
S 0.294 0.305 0.173
S 0.318 0.164 0.810
S 0.043 0.958 0.145
S 0.741 0.104 0.788
S 0.976 0.661 0.177
S 0.540 0.492 0.829
S 0.844 0.329 0.178
Cl 0.055 0.621 0.574
Cl 0.575 0.796 0.386
Cl 0.563 0.628 0.620
Cl 0.684 0.455 0.364
Cl 0.729 0.276 0.589
Cl 0.336 0.093 0.349
Cl 0.248 0.353 0.619
Cl 0.094 0.810 0.381
Cl 0.029 0.998 0.625
Cl 0.223 0.495 0.400
Cl 0.482 0.923 0.594
Cl 0.886 0.186 0.387
O 0.921 0.716 0.969
O 0.941 0.218 0.997
O 0.264 0.127 0.004
O 0.250 0.628 0.966
O 0.595 0.050 0.970
O 0.614 0.555 0.022
O 0.940 0.467 0.007
O 0.913 0.960 0.951
O 0.266 0.384 0.976
O 0.276 0.885 0.999
O 0.607 0.802 0.015
O 0.590 0.298 0.982
Ca has 5 to 7 S/Cl at 2.64–3.14 Å; Al has 4 S/O at 1.77–2.18 Å.
Volume 21.28 Å³/atom. Energy +4.1 meV/atom.
By those neighbours, the Ca polyhedra share corners, edges and faces with one another and form sheets; the Al polyhedra share corners with one another and form sheets. All the bonds between cations and anions together form a three-dimensional network.

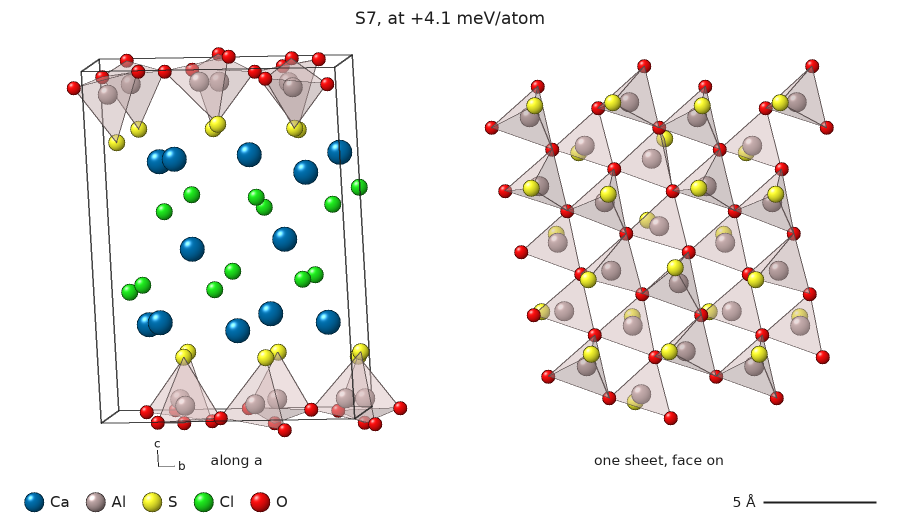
S7, at +4.1 meV/atom, seen along a (left) and as one sheet, face on (right), with its conventional cell outlined. Polyhedra are drawn round Al, and the bonds of Ca are left out.

S8, with 60 atoms in the cell that was calculated:
P1; a 7.505, b 11.263, c 16.249, α 69.7, β 90.0, γ 77.9
Ca 0.043 0.699 0.749
Ca 0.214 0.898 0.290
Ca 0.899 0.327 0.495
Ca 0.062 0.647 0.518
Ca 0.749 0.072 0.722
Ca 0.308 0.592 0.255
Ca 0.244 0.117 0.718
Ca 0.720 0.856 0.294
Ca 0.525 0.747 0.730
Ca 0.919 0.272 0.264
Ca 0.655 0.374 0.762
Ca 0.437 0.223 0.282
Al 0.013 0.148 0.952
Al 0.998 0.868 0.058
Al 0.964 0.421 0.954
Al 0.040 0.591 0.057
Al 0.695 0.810 0.959
Al 0.654 0.531 0.061
Al 0.637 0.085 0.958
Al 0.695 0.255 0.063
Al 0.353 0.482 0.953
Al 0.311 0.204 0.055
Al 0.310 0.758 0.951
Al 0.376 0.928 0.058
S 0.205 0.149 0.183
S 0.964 0.168 0.816
S 0.472 0.803 0.192
S 0.846 0.510 0.821
S 0.998 0.795 0.199
S 0.757 0.823 0.827
S 0.113 0.463 0.190
S 0.496 0.158 0.827
S 0.597 0.455 0.196
S 0.363 0.513 0.815
S 0.729 0.124 0.199
S 0.232 0.848 0.812
Cl 0.692 0.238 0.402
Cl 0.007 0.075 0.609
Cl 0.269 0.737 0.611
Cl 0.127 0.379 0.604
Cl 0.957 0.900 0.403
Cl 0.835 0.594 0.410
Cl 0.328 0.636 0.405
Cl 0.794 0.723 0.615
Cl 0.464 0.956 0.382
Cl 0.634 0.335 0.609
Cl 0.168 0.255 0.396
Cl 0.498 0.018 0.630
O 0.795 0.647 0.030
O 0.783 0.172 0.989
O 0.110 0.262 0.979
O 0.121 0.741 0.021
O 0.455 0.320 0.025
O 0.460 0.838 0.987
O 0.780 0.923 0.995
O 0.787 0.399 0.031
O 0.134 0.987 0.021
O 0.118 0.507 0.983
O 0.447 0.593 0.988
O 0.452 0.074 0.029
Ca has 5 to 7 S/Cl at 2.66–3.15 Å; Al has 4 S/O at 1.78–2.17 Å.
Volume 20.93 Å³/atom. Energy +4.1 meV/atom.
By those neighbours, the Ca polyhedra share corners, edges and faces with one another and form sheets; the Al polyhedra share corners with one another and form sheets. All the bonds between cations and anions together form a three-dimensional network.

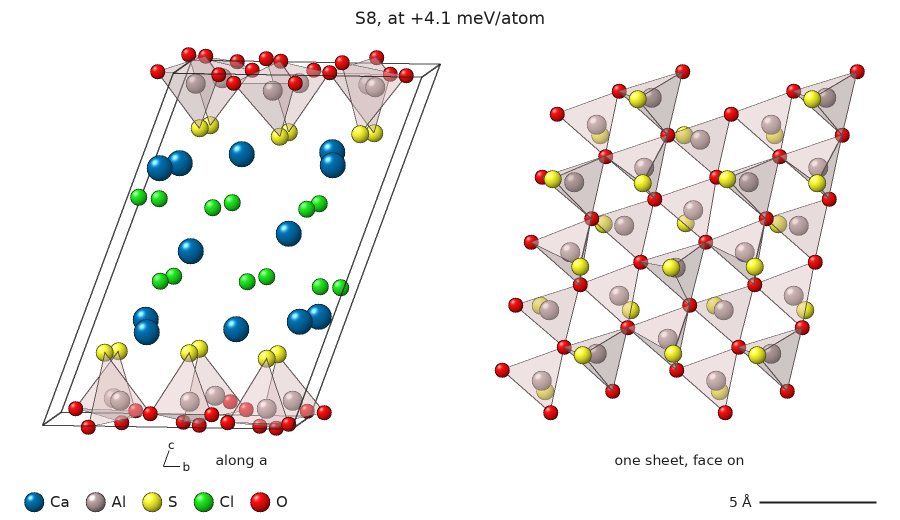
S8, at +4.1 meV/atom, seen along a (left) and as one sheet, face on (right), with its conventional cell outlined. Polyhedra are drawn round Al, and the bonds of Ca are left out.

S9, with 60 atoms in the cell that was calculated:
P1; a 7.347, b 11.544, c 15.418, α 93.8, β 94.3, γ 103.7
Ca 0.809 0.660 0.317
Ca 0.749 0.260 0.740
Ca 0.463 0.735 0.511
Ca 0.676 0.345 0.481
Ca 0.543 0.171 0.244
Ca 0.946 0.596 0.734
Ca 0.032 0.151 0.258
Ca 0.328 0.419 0.675
Ca 0.194 0.490 0.257
Ca 0.594 0.916 0.746
Ca 0.393 0.826 0.253
Ca 0.106 0.934 0.732
Al 0.630 0.917 0.049
Al 0.553 0.129 0.942
Al 0.577 0.640 0.049
Al 0.608 0.407 0.941
Al 0.289 0.252 0.042
Al 0.222 0.465 0.942
Al 0.246 0.978 0.050
Al 0.276 0.739 0.945
Al 0.962 0.583 0.049
Al 0.892 0.796 0.948
Al 0.908 0.308 0.045
Al 0.935 0.068 0.942
S 0.930 0.096 0.804
S 0.698 0.982 0.184
S 0.100 0.427 0.809
S 0.518 0.636 0.184
S 0.623 0.451 0.808
S 0.333 0.314 0.177
S 0.802 0.773 0.811
S 0.210 0.988 0.188
S 0.281 0.769 0.809
S 0.039 0.660 0.182
S 0.441 0.106 0.807
S 0.856 0.319 0.180
Cl 0.342 0.912 0.607
Cl 0.677 0.841 0.386
Cl 0.954 0.304 0.601
Cl 0.477 0.535 0.393
Cl 0.463 0.239 0.606
Cl 0.341 0.215 0.381
Cl 0.199 0.598 0.605
Cl 0.185 0.773 0.390
Cl 0.661 0.545 0.598
Cl 0.936 0.480 0.385
Cl 0.796 0.869 0.610
Cl 0.792 0.168 0.382
O 0.372 0.369 0.973
O 0.379 0.872 0.017
O 0.703 0.784 0.017
O 0.696 0.280 0.972
O 0.041 0.700 0.979
O 0.041 0.205 0.008
O 0.371 0.119 0.015
O 0.364 0.613 0.977
O 0.701 0.032 0.976
O 0.714 0.538 0.015
O 0.039 0.451 0.015
O 0.029 0.948 0.980
Ca has 6 or 7 S/Cl at 2.70–3.23 Å; Al has 4 S/O at 1.79–2.16 Å.
Volume 21.04 Å³/atom. Energy +4.3 meV/atom.
By those neighbours, the Ca polyhedra share corners, edges and faces with one another and form sheets; the Al polyhedra share corners with one another and form sheets. All the bonds between cations and anions together form a three-dimensional network.

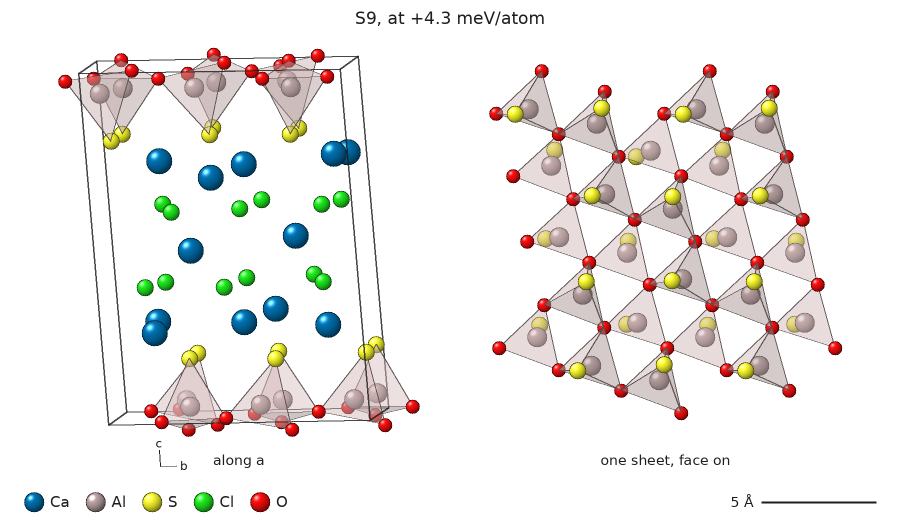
S9, at +4.3 meV/atom, seen along a (left) and as one sheet, face on (right), with its conventional cell outlined. Polyhedra are drawn round Al, and the bonds of Ca are left out.

S10, with 60 atoms in the cell that was calculated:
P1; a 7.346, b 11.574, c 15.798, α 75.7, β 84.8, γ 76.1
Ca 0.914 0.723 0.677
Ca 0.279 0.206 0.268
Ca 0.421 0.776 0.525
Ca 0.691 0.287 0.474
Ca 0.156 0.220 0.741
Ca 0.119 0.546 0.266
Ca 0.672 0.193 0.750
Ca 0.634 0.532 0.252
Ca 0.495 0.534 0.749
Ca 0.459 0.871 0.255
Ca 0.321 0.874 0.749
Ca 0.866 0.006 0.329
Al 0.015 0.924 0.952
Al 0.059 0.113 0.060
Al 0.067 0.649 0.947
Al 0.008 0.390 0.055
Al 0.353 0.252 0.955
Al 0.392 0.449 0.053
Al 0.399 0.982 0.954
Al 0.346 0.721 0.052
Al 0.685 0.589 0.949
Al 0.731 0.778 0.055
Al 0.738 0.312 0.952
Al 0.677 0.053 0.059
S 0.133 0.053 0.195
S 0.993 0.017 0.816
S 0.965 0.393 0.191
S 0.161 0.676 0.813
S 0.445 0.398 0.190
S 0.338 0.341 0.819
S 0.310 0.721 0.188
S 0.474 0.022 0.818
S 0.799 0.732 0.191
S 0.645 0.691 0.816
S 0.615 0.071 0.192
S 0.824 0.353 0.815
Cl 0.682 0.819 0.394
Cl 0.113 0.902 0.607
Cl 0.014 0.154 0.401
Cl 0.249 0.592 0.613
Cl 0.542 0.142 0.397
Cl 0.438 0.249 0.613
Cl 0.858 0.479 0.392
Cl 0.589 0.898 0.614
Cl 0.394 0.473 0.392
Cl 0.719 0.593 0.606
Cl 0.194 0.827 0.388
Cl 0.917 0.245 0.613
O 0.254 0.358 0.022
O 0.257 0.871 0.984
O 0.934 0.784 0.983
O 0.931 0.270 0.024
O 0.592 0.690 0.021
O 0.594 0.201 0.987
O 0.265 0.115 0.990
O 0.264 0.606 0.018
O 0.921 0.024 0.025
O 0.924 0.538 0.983
O 0.600 0.449 0.983
O 0.596 0.936 0.025
Ca has 6 S/Cl at 2.69–2.96 Å; Al has 4 S/O at 1.79–2.16 Å.
Volume 21.05 Å³/atom. Energy +4.8 meV/atom.
By those neighbours, the Ca polyhedra share corners, edges and faces with one another and form sheets; the Al polyhedra share corners with one another and form sheets. All the bonds between cations and anions together form a three-dimensional network.

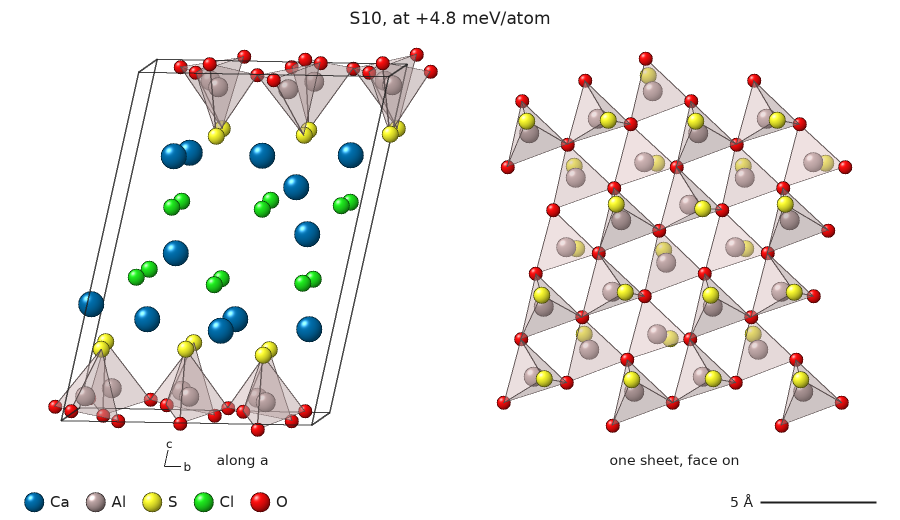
S10, at +4.8 meV/atom, seen along a (left) and as one sheet, face on (right), with its conventional cell outlined. Polyhedra are drawn round Al, and the bonds of Ca are left out.

S11, with 60 atoms in the cell that was calculated:
P1; a 7.348, b 11.536, c 15.465, α 83.9, β 87.7, γ 76.3
Ca 0.899 0.665 0.682
Ca 0.282 0.256 0.259
Ca 0.468 0.756 0.499
Ca 0.142 0.326 0.511
Ca 0.137 0.176 0.755
Ca 0.139 0.593 0.263
Ca 0.657 0.152 0.743
Ca 0.709 0.418 0.326
Ca 0.468 0.496 0.746
Ca 0.470 0.905 0.257
Ca 0.322 0.832 0.751
Ca 0.946 0.937 0.268
Al 0.002 0.919 0.949
Al 0.052 0.128 0.056
Al 0.055 0.643 0.950
Al 0.000 0.404 0.056
Al 0.344 0.250 0.957
Al 0.385 0.464 0.056
Al 0.390 0.977 0.955
Al 0.331 0.739 0.052
Al 0.671 0.584 0.952
Al 0.723 0.792 0.057
Al 0.723 0.308 0.954
Al 0.670 0.068 0.062
S 0.147 0.090 0.187
S 0.979 0.983 0.812
S 0.970 0.432 0.192
S 0.149 0.649 0.816
S 0.453 0.441 0.192
S 0.330 0.314 0.823
S 0.261 0.780 0.183
S 0.468 0.994 0.821
S 0.794 0.762 0.193
S 0.634 0.657 0.818
S 0.631 0.100 0.198
S 0.803 0.324 0.818
Cl 0.707 0.868 0.396
Cl 0.157 0.792 0.606
Cl 0.999 0.228 0.384
Cl 0.182 0.481 0.627
Cl 0.456 0.288 0.402
Cl 0.391 0.169 0.620
Cl 0.949 0.528 0.408
Cl 0.608 0.854 0.627
Cl 0.428 0.601 0.382
Cl 0.661 0.553 0.600
Cl 0.215 0.913 0.389
Cl 0.903 0.215 0.616
O 0.245 0.367 0.025
O 0.246 0.872 0.980
O 0.920 0.785 0.983
O 0.921 0.279 0.024
O 0.577 0.701 0.023
O 0.583 0.204 0.992
O 0.253 0.119 0.986
O 0.252 0.613 0.021
O 0.911 0.033 0.023
O 0.912 0.539 0.985
O 0.588 0.451 0.986
O 0.585 0.945 0.028
Ca has 6 S/Cl at 2.68–2.99 Å; Al has 4 S/O at 1.79–2.17 Å.
Volume 21.11 Å³/atom. Energy +4.8 meV/atom.
By those neighbours, the Ca polyhedra share corners, edges and faces with one another and form sheets; the Al polyhedra share corners with one another and form sheets. All the bonds between cations and anions together form a three-dimensional network.

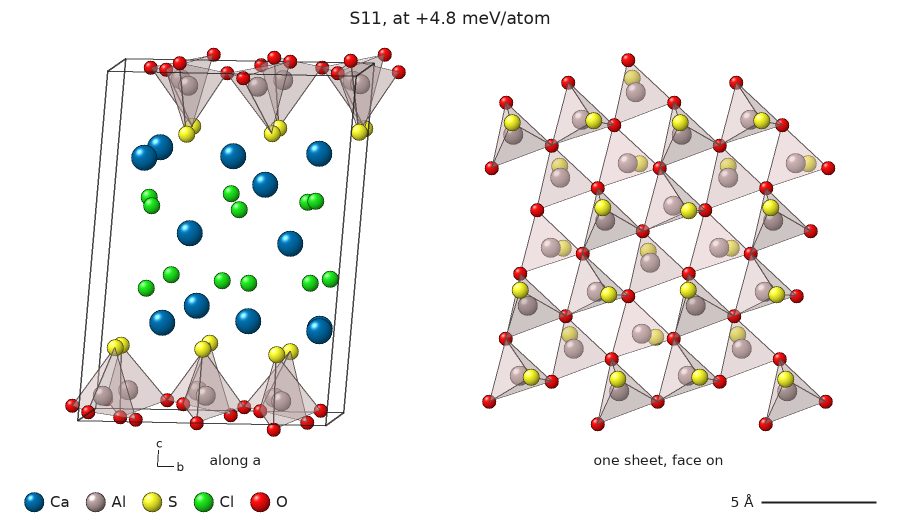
S11, at +4.8 meV/atom, seen along a (left) and as one sheet, face on (right), with its conventional cell outlined. Polyhedra are drawn round Al, and the bonds of Ca are left out.

S12, with 60 atoms in the cell that was calculated:
P1; a 7.356, b 11.576, c 15.918, α 75.3, β 84.4, γ 76.2
Ca 0.812 0.803 0.758
Ca 0.930 0.808 0.262
Ca 0.000 0.561 0.487
Ca 0.744 0.044 0.531
Ca 0.233 0.993 0.684
Ca 0.755 0.149 0.261
Ca 0.638 0.142 0.754
Ca 0.273 0.121 0.269
Ca 0.468 0.489 0.750
Ca 0.102 0.469 0.263
Ca 0.985 0.462 0.758
Ca 0.511 0.614 0.334
Al 0.994 0.858 0.956
Al 0.036 0.049 0.057
Al 0.048 0.582 0.959
Al 0.991 0.321 0.059
Al 0.328 0.191 0.955
Al 0.369 0.380 0.064
Al 0.380 0.915 0.956
Al 0.318 0.658 0.062
Al 0.663 0.523 0.962
Al 0.703 0.715 0.062
Al 0.707 0.251 0.958
Al 0.650 0.989 0.061
S 0.780 0.653 0.196
S 0.961 0.960 0.824
S 0.603 0.989 0.197
S 0.138 0.622 0.823
S 0.088 0.002 0.193
S 0.305 0.283 0.819
S 0.955 0.320 0.194
S 0.477 0.943 0.822
S 0.433 0.327 0.199
S 0.651 0.610 0.827
S 0.264 0.670 0.195
S 0.782 0.292 0.822
Cl 0.308 0.437 0.404
Cl 0.749 0.518 0.623
Cl 0.513 0.089 0.397
Cl 0.908 0.166 0.620
Cl 0.175 0.745 0.396
Cl 0.039 0.863 0.614
Cl 0.705 0.743 0.405
Cl 0.230 0.518 0.622
Cl 0.993 0.090 0.395
Cl 0.436 0.170 0.613
Cl 0.836 0.440 0.397
Cl 0.569 0.861 0.623
O 0.235 0.293 0.025
O 0.233 0.806 0.990
O 0.908 0.718 0.989
O 0.907 0.207 0.025
O 0.563 0.627 0.030
O 0.567 0.138 0.990
O 0.244 0.051 0.988
O 0.239 0.538 0.031
O 0.896 0.958 0.028
O 0.904 0.471 0.993
O 0.576 0.384 0.994
O 0.572 0.872 0.028
Ca has 6 S/Cl at 2.69–2.97 Å; Al has 4 S/O at 1.79–2.16 Å.
Volume 21.21 Å³/atom. Energy +4.8 meV/atom.
By those neighbours, the Ca polyhedra share corners, edges and faces with one another and form sheets; the Al polyhedra share corners with one another and form sheets. All the bonds between cations and anions together form a three-dimensional network.

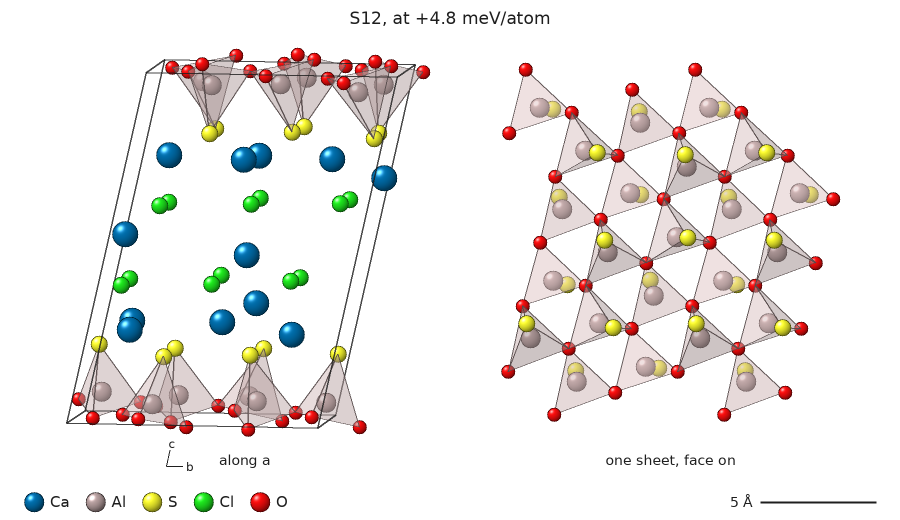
S12, at +4.8 meV/atom, seen along a (left) and as one sheet, face on (right), with its conventional cell outlined. Polyhedra are drawn round Al, and the bonds of Ca are left out.

S13, with 60 atoms in the cell that was calculated:
P1; a 7.359, b 11.447, c 16.254, α 71.0, β 84.3, γ 77.2
Ca 0.817 0.818 0.749
Ca 0.992 0.768 0.253
Ca 0.981 0.458 0.510
Ca 0.768 0.098 0.511
Ca 0.255 0.012 0.681
Ca 0.776 0.126 0.246
Ca 0.646 0.154 0.749
Ca 0.341 0.005 0.294
Ca 0.452 0.500 0.741
Ca 0.094 0.407 0.261
Ca 0.972 0.478 0.755
Ca 0.533 0.584 0.322
Al 0.003 0.846 0.949
Al 0.043 0.030 0.047
Al 0.057 0.572 0.947
Al 0.993 0.303 0.046
Al 0.332 0.178 0.947
Al 0.371 0.352 0.060
Al 0.390 0.900 0.951
Al 0.331 0.631 0.054
Al 0.668 0.511 0.952
Al 0.718 0.687 0.058
Al 0.705 0.239 0.952
Al 0.662 0.962 0.057
S 0.804 0.629 0.191
S 0.973 0.968 0.816
S 0.649 0.946 0.194
S 0.140 0.635 0.810
S 0.106 0.994 0.180
S 0.299 0.283 0.811
S 0.883 0.340 0.162
S 0.493 0.945 0.818
S 0.405 0.265 0.198
S 0.639 0.619 0.817
S 0.289 0.617 0.189
S 0.769 0.301 0.816
Cl 0.269 0.761 0.367
Cl 0.724 0.539 0.619
Cl 0.577 0.047 0.396
Cl 0.945 0.212 0.614
Cl 0.789 0.672 0.397
Cl 0.044 0.909 0.605
Cl 0.789 0.368 0.404
Cl 0.204 0.523 0.612
Cl 0.033 0.104 0.373
Cl 0.466 0.203 0.600
Cl 0.267 0.423 0.399
Cl 0.581 0.897 0.615
O 0.236 0.273 0.016
O 0.241 0.787 0.983
O 0.915 0.701 0.981
O 0.912 0.188 0.013
O 0.575 0.605 0.022
O 0.569 0.119 0.985
O 0.250 0.033 0.980
O 0.247 0.516 0.022
O 0.906 0.936 0.022
O 0.915 0.457 0.968
O 0.578 0.367 0.990
O 0.580 0.848 0.025
Ca has 6 or 7 S/Cl at 2.64–3.06 Å; Al has 4 S/O at 1.77–2.17 Å.
Volume 21.04 Å³/atom. Energy +4.9 meV/atom.
By those neighbours, the Ca polyhedra share corners, edges and faces with one another and form sheets; the Al polyhedra share corners with one another and form sheets. All the bonds between cations and anions together form a three-dimensional network.

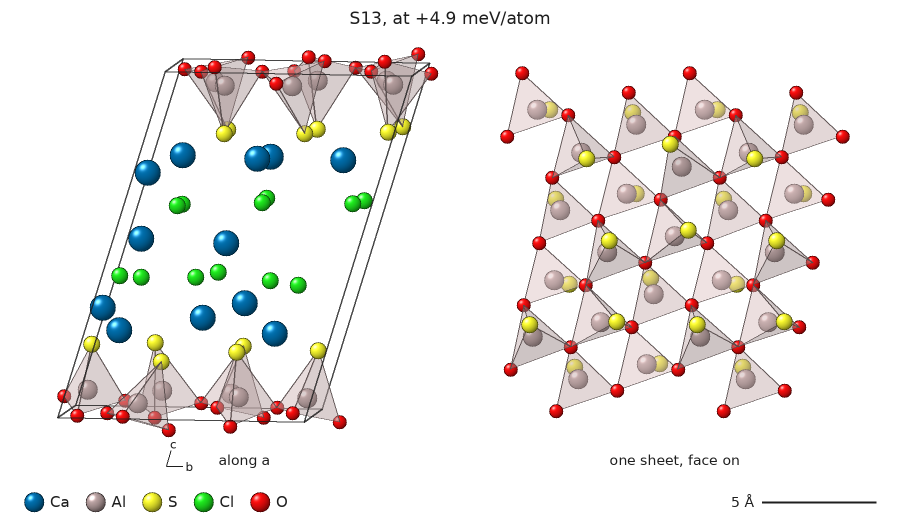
S13, at +4.9 meV/atom, seen along a (left) and as one sheet, face on (right), with its conventional cell outlined. Polyhedra are drawn round Al, and the bonds of Ca are left out.

S14, with 60 atoms in the cell that was calculated:
P1; a 7.426, b 11.302, c 16.471, α 108.3, β 97.0, γ 102.1
Ca 0.363 0.420 0.285
Ca 0.920 0.987 0.749
Ca 0.778 0.055 0.495
Ca 0.632 0.401 0.511
Ca 0.858 0.383 0.294
Ca 0.723 0.640 0.763
Ca 0.236 0.077 0.251
Ca 0.272 0.711 0.715
Ca 0.105 0.734 0.278
Ca 0.036 0.347 0.749
Ca 0.616 0.769 0.264
Ca 0.428 0.095 0.686
Al 0.056 0.214 0.055
Al 0.063 0.930 0.959
Al 0.117 0.487 0.057
Al 0.016 0.661 0.964
Al 0.392 0.877 0.056
Al 0.396 0.599 0.949
Al 0.442 0.156 0.058
Al 0.349 0.324 0.952
Al 0.729 0.543 0.061
Al 0.731 0.265 0.949
Al 0.772 0.819 0.063
Al 0.682 0.991 0.954
S 0.756 0.188 0.814
S 0.525 0.221 0.198
S 0.609 0.872 0.817
S 0.760 0.549 0.197
S 0.068 0.833 0.825
S 0.900 0.885 0.200
S 0.860 0.507 0.849
S 0.039 0.225 0.187
S 0.378 0.543 0.808
S 0.288 0.560 0.186
S 0.246 0.197 0.818
S 0.388 0.880 0.186
Cl 0.152 0.874 0.637
Cl 0.634 0.240 0.606
Cl 0.486 0.587 0.610
Cl 0.797 0.235 0.408
Cl 0.653 0.937 0.606
Cl 0.686 0.538 0.405
Cl 0.437 0.901 0.391
Cl 0.917 0.863 0.402
Cl 0.946 0.522 0.642
Cl 0.298 0.278 0.400
Cl 0.114 0.177 0.606
Cl 0.166 0.575 0.380
O 0.268 0.717 0.985
O 0.283 0.238 0.025
O 0.960 0.327 0.021
O 0.946 0.809 0.998
O 0.602 0.383 0.986
O 0.619 0.903 0.026
O 0.294 0.992 0.025
O 0.273 0.469 0.980
O 0.937 0.050 0.985
O 0.965 0.584 0.043
O 0.622 0.654 0.025
O 0.614 0.140 0.989
Ca has 5 to 7 S/Cl at 2.63–3.21 Å (uncounted ones from 3.30); Al has 4 S/O at 1.77–2.19 Å.
Volume 20.95 Å³/atom. Energy +4.9 meV/atom.
By those neighbours, the Ca polyhedra share corners, edges and faces with one another and form sheets; the Al polyhedra share corners with one another and form sheets. All the bonds between cations and anions together form a three-dimensional network.

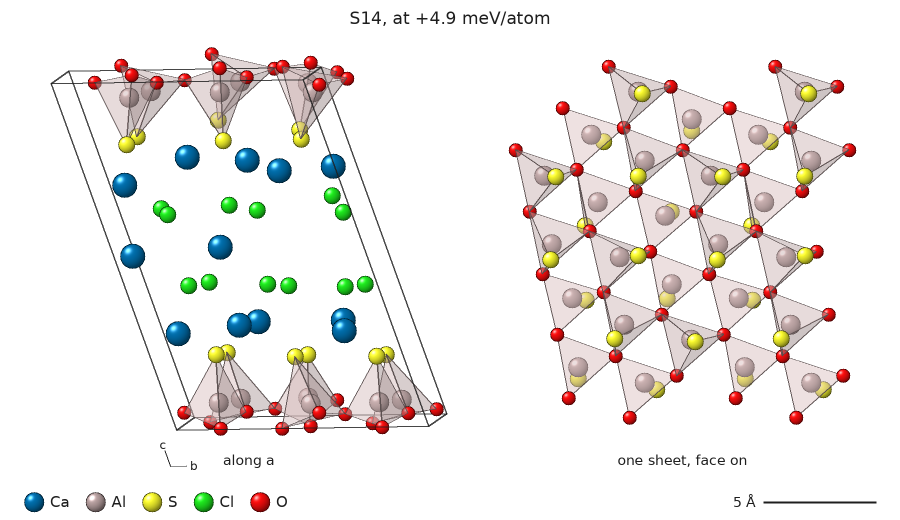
S14, at +4.9 meV/atom, seen along a (left) and as one sheet, face on (right), with its conventional cell outlined. Polyhedra are drawn round Al, and the bonds of Ca are left out.

S15, with 60 atoms in the cell that was calculated:
P1; a 7.428, b 11.352, c 15.856, α 83.5, β 77.3, γ 77.5
Ca 0.516 0.650 0.701
Ca 0.481 0.591 0.268
Ca 0.196 0.727 0.508
Ca 0.589 0.396 0.507
Ca 0.675 0.221 0.736
Ca 0.404 0.956 0.261
Ca 0.223 0.138 0.751
Ca 0.937 0.840 0.307
Ca 0.021 0.502 0.759
Ca 0.720 0.215 0.292
Ca 0.934 0.864 0.748
Ca 0.162 0.318 0.264
Al 0.843 0.257 0.964
Al 0.840 0.475 0.064
Al 0.893 0.982 0.970
Al 0.797 0.751 0.067
Al 0.171 0.600 0.956
Al 0.186 0.810 0.062
Al 0.214 0.323 0.955
Al 0.129 0.084 0.071
Al 0.511 0.933 0.955
Al 0.507 0.152 0.054
Al 0.561 0.659 0.956
Al 0.461 0.425 0.049
S 0.307 0.493 0.169
S 0.577 0.007 0.821
S 0.261 0.795 0.188
S 0.711 0.673 0.824
S 0.721 0.776 0.205
S 0.879 0.304 0.827
S 0.511 0.165 0.188
S 0.099 0.960 0.855
S 0.067 0.107 0.210
S 0.183 0.660 0.820
S 0.825 0.434 0.203
S 0.324 0.335 0.817
Cl 0.562 0.628 0.425
Cl 0.855 0.748 0.617
Cl 0.095 0.627 0.384
Cl 0.759 0.442 0.636
Cl 0.903 0.272 0.410
Cl 0.990 0.092 0.650
Cl 0.409 0.357 0.380
Cl 0.308 0.834 0.625
Cl 0.624 0.999 0.374
Cl 0.288 0.523 0.613
Cl 0.136 0.930 0.405
Cl 0.489 0.201 0.609
O 0.052 0.715 0.030
O 0.061 0.218 0.002
O 0.742 0.127 0.995
O 0.720 0.627 0.033
O 0.380 0.049 0.028
O 0.407 0.554 0.976
O 0.069 0.466 0.992
O 0.043 0.959 0.049
O 0.714 0.383 0.024
O 0.726 0.884 0.999
O 0.408 0.801 0.986
O 0.397 0.297 0.015
Ca has 5 to 7 S/Cl at 2.63–3.11 Å; Al has 4 S/O at 1.77–2.18 Å.
Volume 21.17 Å³/atom. Energy +4.9 meV/atom.
By those neighbours, the Ca polyhedra share corners, edges and faces with one another and form sheets; the Al polyhedra share corners with one another and form sheets. All the bonds between cations and anions together form a three-dimensional network.

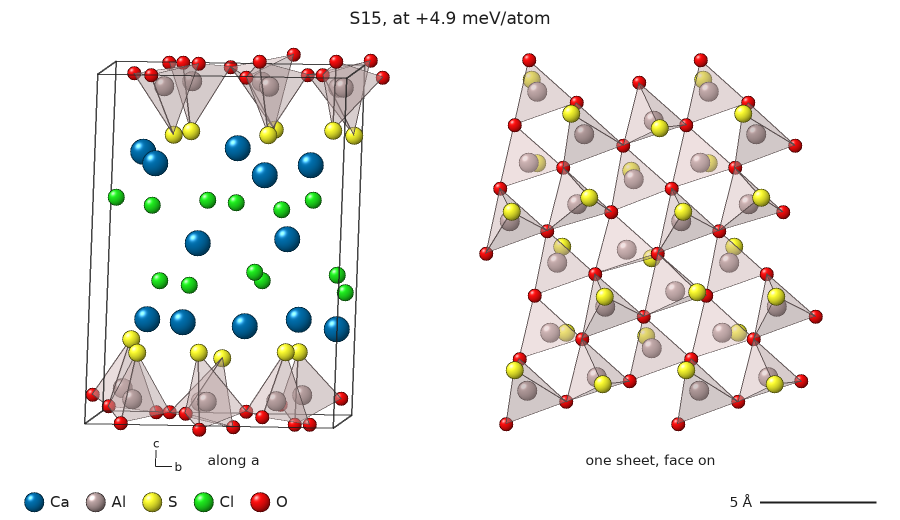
S15, at +4.9 meV/atom, seen along a (left) and as one sheet, face on (right), with its conventional cell outlined. Polyhedra are drawn round Al, and the bonds of Ca are left out.

S16, with 60 atoms in the cell that was calculated:
P1; a 7.422, b 11.390, c 15.583, α 82.0, β 78.0, γ 76.7
Ca 0.449 0.979 0.771
Ca 0.630 0.632 0.779
Ca 0.425 0.086 0.179
Ca 0.551 0.807 0.018
Ca 0.933 0.387 0.002
Ca 0.835 0.175 0.822
Ca 0.630 0.570 0.252
Ca 0.824 0.225 0.252
Ca 0.115 0.665 0.771
Ca 0.275 0.326 0.762
Ca 0.979 0.891 0.240
Ca 0.158 0.538 0.238
Al 0.197 0.750 0.448
Al 0.143 0.025 0.451
Al 0.822 0.899 0.560
Al 0.768 0.175 0.561
Al 0.531 0.082 0.451
Al 0.476 0.357 0.453
Al 0.156 0.232 0.558
Al 0.106 0.511 0.560
Al 0.855 0.415 0.461
Al 0.818 0.689 0.453
Al 0.484 0.573 0.556
Al 0.440 0.845 0.552
S 0.115 0.054 0.315
S 0.632 0.040 0.316
S 0.315 0.830 0.687
S 0.800 0.830 0.698
S 0.455 0.375 0.315
S 0.933 0.389 0.325
S 0.622 0.174 0.696
S 0.151 0.152 0.692
S 0.814 0.706 0.315
S 0.281 0.719 0.310
S 0.982 0.495 0.698
S 0.465 0.508 0.692
Cl 0.728 0.901 0.122
Cl 0.126 0.176 0.906
Cl 0.241 0.951 0.101
Cl 0.623 0.011 0.906
Cl 0.684 0.243 0.103
Cl 0.147 0.269 0.126
Cl 0.701 0.393 0.884
Cl 0.221 0.468 0.895
Cl 0.450 0.597 0.109
Cl 0.816 0.665 0.908
Cl 0.925 0.565 0.114
Cl 0.350 0.782 0.894
O 0.944 0.787 0.485
O 0.269 0.875 0.481
O 0.919 0.034 0.526
O 0.597 0.949 0.524
O 0.278 0.120 0.483
O 0.602 0.206 0.486
O 0.251 0.367 0.526
O 0.925 0.279 0.529
O 0.602 0.453 0.489
O 0.930 0.539 0.492
O 0.587 0.703 0.518
O 0.259 0.616 0.521
Ca has 5 or 6 S/Cl at 2.66–2.98 Å; Al has 4 S/O at 1.79–2.17 Å.
Volume 20.81 Å³/atom. Energy +5.0 meV/atom.
By those neighbours, the Ca polyhedra share corners, edges and faces with one another and form sheets; the Al polyhedra share corners with one another and form sheets. All the bonds between cations and anions together form a three-dimensional network.

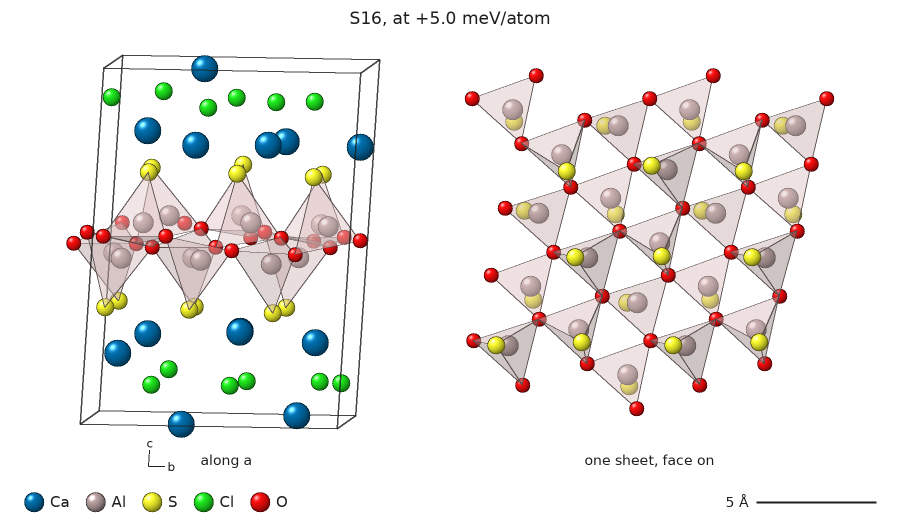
S16, at +5.0 meV/atom, seen along a (left) and as one sheet, face on (right), with its conventional cell outlined. Polyhedra are drawn round Al, and the bonds of Ca are left out.

S17, with 60 atoms in the cell that was calculated:
P1; a 7.336, b 11.568, c 15.801, α 74.8, β 83.8, γ 76.2
Ca 0.492 0.470 0.749
Ca 0.941 0.790 0.266
Ca 0.766 0.031 0.534
Ca 0.498 0.567 0.473
Ca 0.915 0.653 0.675
Ca 0.770 0.133 0.258
Ca 0.316 0.813 0.740
Ca 0.346 0.946 0.332
Ca 0.154 0.154 0.739
Ca 0.115 0.446 0.268
Ca 0.665 0.130 0.753
Ca 0.599 0.477 0.251
Al 0.005 0.856 0.949
Al 0.046 0.042 0.059
Al 0.059 0.581 0.946
Al 0.994 0.322 0.052
Al 0.342 0.184 0.956
Al 0.380 0.377 0.055
Al 0.388 0.912 0.953
Al 0.326 0.651 0.055
Al 0.672 0.522 0.948
Al 0.718 0.709 0.052
Al 0.726 0.244 0.951
Al 0.664 0.981 0.058
S 0.805 0.649 0.184
S 0.638 0.628 0.814
S 0.621 0.977 0.195
S 0.820 0.288 0.815
S 0.101 0.992 0.196
S 0.987 0.951 0.813
S 0.925 0.331 0.187
S 0.159 0.611 0.810
S 0.438 0.318 0.192
S 0.331 0.275 0.819
S 0.281 0.653 0.192
S 0.466 0.954 0.816
Cl 0.010 0.081 0.394
Cl 0.451 0.164 0.614
Cl 0.187 0.747 0.398
Cl 0.602 0.836 0.611
Cl 0.818 0.441 0.390
Cl 0.737 0.514 0.608
Cl 0.357 0.425 0.394
Cl 0.915 0.172 0.613
Cl 0.659 0.763 0.398
Cl 0.077 0.850 0.605
Cl 0.527 0.085 0.399
Cl 0.253 0.518 0.614
O 0.241 0.289 0.022
O 0.244 0.801 0.984
O 0.921 0.716 0.978
O 0.917 0.200 0.024
O 0.575 0.619 0.023
O 0.582 0.132 0.988
O 0.255 0.046 0.989
O 0.249 0.535 0.020
O 0.910 0.954 0.023
O 0.912 0.470 0.979
O 0.587 0.381 0.982
O 0.586 0.866 0.022
Ca has 6 S/Cl at 2.70–2.98 Å; Al has 4 S/O at 1.79–2.16 Å.
Volume 20.91 Å³/atom. Energy +5.4 meV/atom.
By those neighbours, the Ca polyhedra share corners, edges and faces with one another and form sheets; the Al polyhedra share corners with one another and form sheets. All the bonds between cations and anions together form a three-dimensional network.

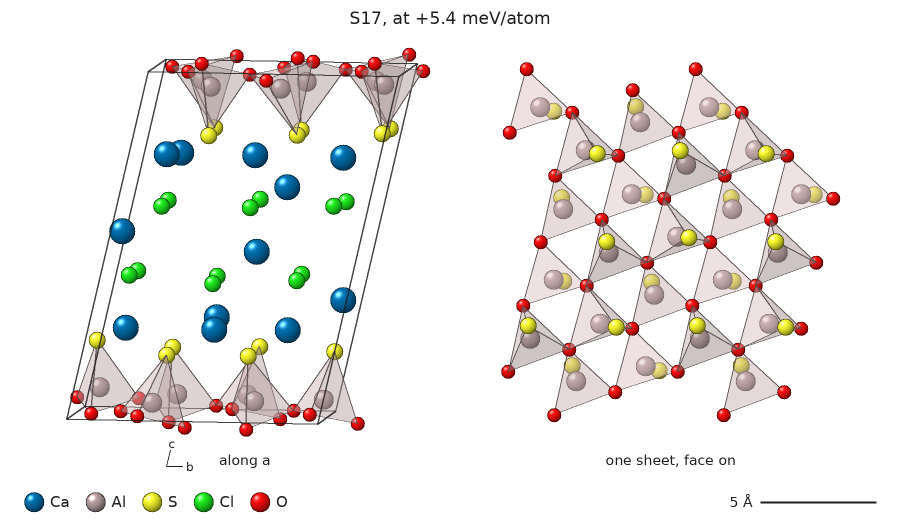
S17, at +5.4 meV/atom, seen along a (left) and as one sheet, face on (right), with its conventional cell outlined. Polyhedra are drawn round Al, and the bonds of Ca are left out.

S18, with 60 atoms in the cell that was calculated:
P1; a 7.370, b 11.450, c 16.177, α 71.8, β 85.8, γ 77.1
Ca 0.777 0.817 0.742
Ca 0.995 0.770 0.253
Ca 0.979 0.460 0.508
Ca 0.784 0.128 0.496
Ca 0.231 0.989 0.681
Ca 0.787 0.127 0.243
Ca 0.632 0.152 0.747
Ca 0.354 0.008 0.292
Ca 0.439 0.507 0.738
Ca 0.103 0.408 0.259
Ca 0.961 0.474 0.754
Ca 0.532 0.595 0.318
Al 0.998 0.843 0.947
Al 0.046 0.028 0.046
Al 0.053 0.571 0.944
Al 0.996 0.301 0.044
Al 0.330 0.176 0.946
Al 0.374 0.351 0.059
Al 0.386 0.898 0.949
Al 0.332 0.630 0.052
Al 0.667 0.506 0.955
Al 0.720 0.686 0.057
Al 0.703 0.237 0.951
Al 0.665 0.962 0.054
S 0.806 0.629 0.191
S 0.953 0.962 0.813
S 0.654 0.948 0.191
S 0.122 0.638 0.807
S 0.112 0.993 0.179
S 0.292 0.285 0.810
S 0.887 0.341 0.160
S 0.472 0.948 0.815
S 0.413 0.267 0.198
S 0.629 0.613 0.820
S 0.288 0.620 0.187
S 0.762 0.299 0.815
Cl 0.274 0.769 0.367
Cl 0.713 0.523 0.618
Cl 0.610 0.037 0.396
Cl 0.955 0.213 0.610
Cl 0.793 0.679 0.397
Cl 0.984 0.911 0.598
Cl 0.786 0.378 0.399
Cl 0.191 0.524 0.612
Cl 0.056 0.122 0.368
Cl 0.478 0.166 0.598
Cl 0.268 0.432 0.399
Cl 0.510 0.841 0.625
O 0.238 0.270 0.016
O 0.239 0.786 0.980
O 0.915 0.698 0.981
O 0.913 0.186 0.012
O 0.575 0.602 0.023
O 0.569 0.117 0.983
O 0.249 0.031 0.978
O 0.248 0.515 0.019
O 0.907 0.935 0.020
O 0.915 0.454 0.967
O 0.579 0.363 0.991
O 0.581 0.847 0.022
Ca has 5 or 6 S/Cl at 2.64–3.13 Å (uncounted ones from 3.17); Al has 4 S/O at 1.77–2.17 Å.
Volume 21.07 Å³/atom. Energy +5.4 meV/atom.
By those neighbours, the Ca polyhedra share corners, edges and faces with one another and form sheets; the Al polyhedra share corners with one another and form sheets. All the bonds between cations and anions together form a three-dimensional network.

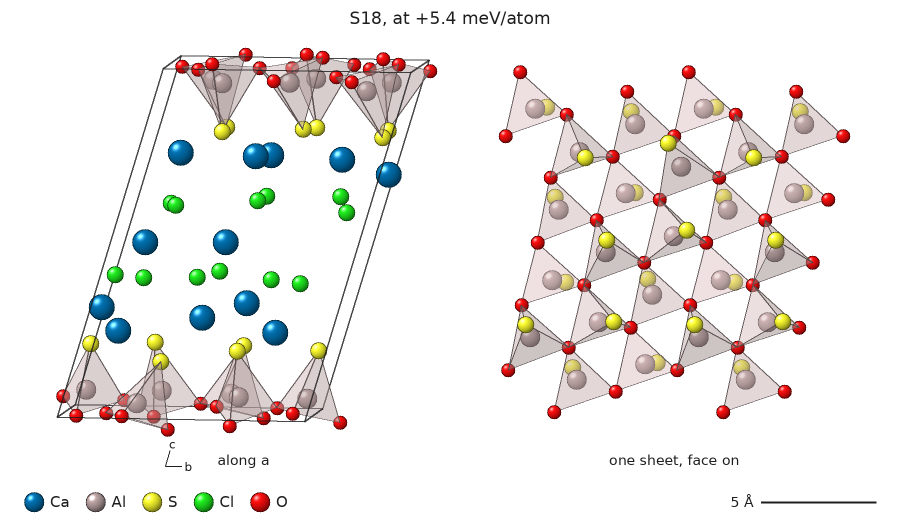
S18, at +5.4 meV/atom, seen along a (left) and as one sheet, face on (right), with its conventional cell outlined. Polyhedra are drawn round Al, and the bonds of Ca are left out.

The lowest state's formation energy from the elements is -2.592 eV per atom. It lies at +85.2 meV/atom against the lowest mixture of the competing phases that were tried. At 0 K in this potential, CaAlSClO is unstable against decomposition into Al2O3, CaS, CaAl2S4 and CaCl2. In this potential, at 100, 200, 300, 450, 600, 750 and 900 K CaAlSClO is unstable, and would split into Al2O3, CaAl2S4, CaCl2 and CaS.
